# Absorption with the atoms in motion: KV12Ag2Au9O36, polymorph S420

The nominal charges in KV12Ag2Au9O36 are K +1, V +5, Ag +1, Au +1 and O -2.

## Absorption with the atoms in motion, of KV12Ag2Au9O36 in polymorph S420

Structure: S420 (P1), 60 atoms

Displacing a supercell's atoms lets light drive transitions that the static crystal forbids, by momentum or by symmetry, and it shifts and smears the allowed ones. So the independent-particle spectrum of the main supercell of 120 atoms, from the calculation of the gap against temperature, is compared at rest and as displaced for 300 K. Each is VASP's, in r²SCAN+rVV10 at the held density, on a 3×3×2 mesh of 9 distinct wave vectors, with Gaussians of 0.1 eV. It is used up to 4.28 eV, within which the empty bands cover every transition. The density comes from one wave vector and the mesh need not have the crystal's symmetry, so directions that should be alike can differ a little.

### At rest

The least gap on the mesh is 1.3530 eV. VASP printed these diagonal components:

```
  frequency dependent IMAGINARY DIELECTRIC FUNCTION (independent particle, no local field effects) density-density
     E(ev)      X         Y         Z
    0.500000    0.000000    0.000000    0.000000
    0.600000    0.000000    0.000000    0.000000
    0.700000    0.000000    0.000000    0.000000
    0.800000    0.000000    0.000000    0.000000
    0.900000    0.000000    0.000000    0.000000
    1.000000    0.000000    0.000000    0.000000
    1.100000    0.000175    0.000016    0.000006
    1.200000    0.017517    0.002023    0.000692
    1.300000    0.350858    0.060923    0.018434
    1.400000    1.670114    0.430509    0.130067
    1.500000    2.265499    0.757346    0.313935
    1.600000    1.756279    0.795565    0.615541
    1.700000    1.586729    1.153230    0.942301
    1.800000    1.367136    1.395150    1.146505
    1.900000    1.120326    1.550055    1.699536
    2.000000    1.169210    1.670315    2.195997
    2.100000    1.163524    1.872289    2.568423
    2.200000    1.125452    2.144971    2.640216
    2.300000    1.096515    2.086152    2.155500
    2.400000    1.239275    2.656742    2.353659
    2.500000    1.516102    3.367143    2.965519
    2.600000    1.764598    3.708990    3.299042
    2.700000    2.011975    3.651765    3.457711
    2.800000    2.510747    3.831189    3.933234
    2.900000    2.986655    4.113739    4.213113
    3.000000    3.440980    4.207742    4.159346
    3.100000    3.862043    4.480492    4.249556
    3.200000    4.071528    4.734699    4.412142
    3.300000    4.215689    5.098917    4.776384
    3.400000    4.094756    5.512703    5.245629
    3.500000    3.906008    5.838447    5.666486
    3.600000    3.991389    6.471322    6.281989
    3.700000    4.208745    7.299768    7.071475
    3.800000    4.380890    7.508047    7.315121
    3.900000    4.643720    7.059639    6.998348
    4.000000    4.717854    6.701223    6.663932
    4.100000    4.690820    6.542889    6.443010
    4.200000    4.831580    6.621204    6.366445
```

### At 300 K, pattern 1, forward

The least gap on the mesh is 1.1278 eV. VASP printed these diagonal components:

```
  frequency dependent IMAGINARY DIELECTRIC FUNCTION (independent particle, no local field effects) density-density
     E(ev)      X         Y         Z
    0.500000    0.000000    0.000000    0.000000
    0.600000    0.000000    0.000000    0.000000
    0.700000    0.000000    0.000000    0.000000
    0.800000    0.000000    0.000000    0.000000
    0.900000    0.000173    0.000077    0.000020
    1.000000    0.011795    0.005392    0.001753
    1.100000    0.159796    0.072771    0.030280
    1.200000    0.751793    0.324537    0.169961
    1.300000    1.535695    0.619607    0.450484
    1.400000    1.764765    0.753916    0.715368
    1.500000    1.732426    1.042313    1.085122
    1.600000    1.434164    1.308567    1.640708
    1.700000    1.401899    1.616585    2.129044
    1.800000    1.257070    1.610274    2.194558
    1.900000    1.096379    1.513554    2.189792
    2.000000    1.230931    1.790723    2.262020
    2.100000    1.385468    2.289488    2.497620
    2.200000    1.685585    3.261455    3.062916
    2.300000    2.116872    3.989640    3.284426
    2.400000    2.447549    4.139167    3.387353
    2.500000    2.498963    4.058852    3.599518
    2.600000    2.637191    4.119569    3.835790
    2.700000    3.078927    4.287913    4.209383
    2.800000    3.580701    4.723831    4.637455
    2.900000    3.839663    5.069656    4.877218
    3.000000    4.159343    5.281696    5.348483
    3.100000    4.303889    5.544209    5.784554
    3.200000    4.230769    6.012276    6.015022
    3.300000    4.214858    6.424177    6.156172
    3.400000    4.143728    6.760692    6.358741
    3.500000    4.039946    7.040636    6.509239
    3.600000    4.126957    7.066606    6.518692
    3.700000    4.488850    6.939474    6.483481
    3.800000    4.706420    6.851264    6.405081
    3.900000    4.774265    6.743419    6.284891
    4.000000    4.894722    6.621070    6.138959
    4.100000    4.936536    6.613013    6.044091
    4.200000    4.996006    6.648515    6.003205
```

### At 300 K, pattern 1, reversed

The least gap on the mesh is 1.1127 eV. VASP printed these diagonal components:

```
  frequency dependent IMAGINARY DIELECTRIC FUNCTION (independent particle, no local field effects) density-density
     E(ev)      X         Y         Z
    0.500000    0.000000    0.000000    0.000000
    0.600000    0.000000    0.000000    0.000000
    0.700000    0.000000    0.000000    0.000000
    0.800000    0.000002    0.000002    0.000000
    0.900000    0.000409    0.000563    0.000052
    1.000000    0.016365    0.022470    0.002420
    1.100000    0.141777    0.163800    0.022543
    1.200000    0.533126    0.339206    0.070109
    1.300000    1.197302    0.539705    0.149824
    1.400000    1.598510    0.792701    0.295359
    1.500000    1.717465    0.848894    0.627746
    1.600000    1.707896    0.858176    0.985030
    1.700000    1.611232    1.114966    1.469054
    1.800000    1.511084    1.482994    1.829751
    1.900000    1.248892    1.842199    1.905183
    2.000000    1.142752    2.074204    2.015128
    2.100000    1.231704    2.161299    2.132479
    2.200000    1.285038    2.452519    2.197642
    2.300000    1.399951    2.675723    2.438980
    2.400000    1.490306    3.001358    2.872753
    2.500000    1.773723    3.374135    3.134787
    2.600000    2.153603    3.693230    3.330111
    2.700000    2.473063    3.961078    3.760287
    2.800000    2.932540    4.232135    4.300360
    2.900000    3.426569    4.508727    4.737105
    3.000000    3.828034    4.706796    4.841408
    3.100000    4.006837    5.160618    4.977262
    3.200000    4.137394    5.445630    5.044885
    3.300000    4.315150    5.455815    5.178281
    3.400000    4.306665    5.492981    5.399707
    3.500000    4.267686    5.530303    5.598044
    3.600000    4.256225    5.733602    5.804812
    3.700000    4.437643    6.107967    6.110336
    3.800000    4.746670    6.495314    6.545388
    3.900000    4.985720    6.534901    6.707979
    4.000000    5.034149    6.364109    6.578786
    4.100000    4.991727    6.263448    6.399213
    4.200000    5.082251    6.076083    6.210261
```

### At 300 K, pattern 2, forward

The least gap on the mesh is 1.1443 eV. VASP printed these diagonal components:

```
  frequency dependent IMAGINARY DIELECTRIC FUNCTION (independent particle, no local field effects) density-density
     E(ev)      X         Y         Z
    0.500000    0.000000    0.000000    0.000000
    0.600000    0.000000    0.000000    0.000000
    0.700000    0.000000    0.000000    0.000000
    0.800000    0.000000    0.000000    0.000000
    0.900000    0.000113    0.000068    0.000051
    1.000000    0.011586    0.005750    0.004663
    1.100000    0.212675    0.088878    0.075484
    1.200000    0.895278    0.426424    0.297592
    1.300000    1.394548    1.049017    0.507834
    1.400000    1.388975    1.205399    0.633347
    1.500000    1.509528    1.112637    0.852441
    1.600000    1.578090    1.148352    1.247679
    1.700000    1.466413    1.338535    1.498521
    1.800000    1.418412    1.606577    1.665469
    1.900000    1.390190    1.833728    1.867026
    2.000000    1.332985    1.909081    2.294759
    2.100000    1.420455    2.137497    2.652916
    2.200000    1.572887    2.672967    2.774511
    2.300000    1.793819    3.155776    2.880537
    2.400000    1.983031    3.322340    3.265835
    2.500000    2.298990    3.382291    3.549878
    2.600000    2.717215    3.549577    3.640394
    2.700000    3.021259    3.790119    3.850765
    2.800000    3.363917    3.982955    4.125358
    2.900000    3.590802    4.193069    4.463359
    3.000000    3.750087    4.658836    4.943886
    3.100000    3.836573    5.112539    5.302575
    3.200000    3.949079    5.567781    5.573124
    3.300000    4.145880    5.887261    5.789704
    3.400000    4.309279    6.050478    6.015117
    3.500000    4.347262    6.327649    6.277534
    3.600000    4.346070    6.662425    6.457489
    3.700000    4.480132    6.911999    6.658006
    3.800000    4.628919    6.927843    6.722509
    3.900000    4.900050    6.703207    6.497597
    4.000000    5.070058    6.431806    6.230009
    4.100000    5.130331    6.308698    6.294500
    4.200000    5.218713    6.378935    6.537287
```

### At 300 K, pattern 2, reversed

The least gap on the mesh is 1.1396 eV. VASP printed these diagonal components:

```
  frequency dependent IMAGINARY DIELECTRIC FUNCTION (independent particle, no local field effects) density-density
     E(ev)      X         Y         Z
    0.500000    0.000000    0.000000    0.000000
    0.600000    0.000000    0.000000    0.000000
    0.700000    0.000000    0.000000    0.000000
    0.800000    0.000001    0.000000    0.000000
    0.900000    0.000471    0.000057    0.000031
    1.000000    0.035703    0.004654    0.002276
    1.100000    0.485127    0.071532    0.034399
    1.200000    1.392402    0.283246    0.152632
    1.300000    1.454807    0.644272    0.353283
    1.400000    1.526040    1.094277    0.769599
    1.500000    1.675564    1.162869    1.069547
    1.600000    1.721128    1.397610    1.303473
    1.700000    1.568332    1.736988    1.475365
    1.800000    1.278429    1.911360    1.559093
    1.900000    1.187974    1.999670    1.819836
    2.000000    1.211119    1.998036    2.082824
    2.100000    1.255471    2.099930    2.399110
    2.200000    1.470235    2.652611    2.574083
    2.300000    1.823640    3.060426    2.739942
    2.400000    2.081163    3.409619    2.879828
    2.500000    2.336164    3.711336    3.316035
    2.600000    2.595639    4.083270    3.890325
    2.700000    2.845337    4.541415    4.294226
    2.800000    3.081987    4.923743    4.714662
    2.900000    3.377257    5.084460    4.847026
    3.000000    3.557037    5.365176    4.830476
    3.100000    3.873135    5.778168    5.120737
    3.200000    4.155066    6.053259    5.425409
    3.300000    4.226213    6.372407    5.598238
    3.400000    4.319047    6.535379    5.859860
    3.500000    4.381755    6.390179    5.892872
    3.600000    4.521199    6.358937    5.943233
    3.700000    4.627357    6.406957    6.160271
    3.800000    4.688202    6.340412    6.188484
    3.900000    4.830434    6.215740    6.123064
    4.000000    4.855701    6.247834    6.085175
    4.100000    4.938169    6.302978    6.036591
    4.200000    5.106115    6.418119    5.960025
```

### The onset and the weight

VASP's data file has the same curves more finely. Averaged over the three directions, over steps of 0.02 eV, and over each pair of arrangements, they are:

```
E (eV), at rest, pattern 1, pattern 2
0.88 0.0000 0.0001 0.0000
0.90 0.0000 0.0002 0.0002
0.92 0.0000 0.0006 0.0004
0.94 0.0000 0.0013 0.0010
0.96 0.0000 0.0027 0.0024
0.98 0.0000 0.0055 0.0053
1.00 0.0000 0.0102 0.0111
1.02 0.0000 0.0180 0.0216
1.04 0.0000 0.0298 0.0393
1.06 0.0000 0.0468 0.0671
1.08 0.0000 0.0696 0.1075
1.10 0.0001 0.0989 0.1622
1.12 0.0002 0.1353 0.2309
1.14 0.0005 0.1795 0.3111
1.16 0.0014 0.2323 0.3985
1.18 0.0032 0.2943 0.4878
1.20 0.0069 0.3653 0.5742
1.22 0.0144 0.4435 0.6541
1.24 0.0279 0.5255 0.7260
1.26 0.0511 0.6065 0.7901
1.28 0.0885 0.6817 0.8478
1.30 0.1449 0.7482 0.9004
1.32 0.2243 0.8054 0.9488
1.34 0.3285 0.8552 0.9933
1.36 0.4553 0.9005 1.0338
1.38 0.5974 0.9438 1.0703
1.40 0.7429 0.9868 1.1027
1.42 0.8771 1.0293 1.1317
1.44 0.9866 1.0705 1.1579
1.46 1.0623 1.1091 1.1824
1.48 1.1021 1.1442 1.2061
1.50 1.1109 1.1755 1.2306
1.52 1.0990 1.2037 1.2573
1.54 1.0782 1.2304 1.2876
1.56 1.0595 1.2577 1.3222
1.58 1.0510 1.2878 1.3602
1.60 1.0567 1.3228 1.3992
1.62 1.0769 1.3635 1.4358
1.64 1.1088 1.4097 1.4665
1.66 1.1480 1.4594 1.4893
1.68 1.1891 1.5097 1.5044
1.70 1.2269 1.5567 1.5139
1.72 1.2578 1.5967 1.5210
1.74 1.2795 1.6265 1.5288
1.76 1.2922 1.6445 1.5398
1.78 1.2986 1.6507 1.5548
1.80 1.3032 1.6473 1.5734
1.82 1.3119 1.6382 1.5945
1.84 1.3299 1.6285 1.6168
1.86 1.3607 1.6226 1.6393
1.88 1.4042 1.6238 1.6613
1.90 1.4568 1.6331 1.6831
1.92 1.5128 1.6498 1.7050
1.94 1.5658 1.6719 1.7277
1.96 1.6114 1.6973 1.7516
1.98 1.6483 1.7244 1.7773
2.00 1.6783 1.7527 1.8049
2.02 1.7058 1.7826 1.8349
2.04 1.7357 1.8153 1.8680
2.06 1.7722 1.8529 1.9050
2.08 1.8170 1.8973 1.9470
2.10 1.8681 1.9503 1.9946
2.12 1.9196 2.0127 2.0475
2.14 1.9629 2.0839 2.1048
2.16 1.9890 2.1618 2.1648
2.18 1.9914 2.2430 2.2256
2.20 1.9689 2.3239 2.2861
2.22 1.9264 2.4012 2.3458
2.24 1.8742 2.4726 2.4047
2.26 1.8251 2.5374 2.4628
2.28 1.7913 2.5963 2.5200
2.30 1.7811 2.6508 2.5755
2.32 1.7981 2.7022 2.6288
2.34 1.8412 2.7518 2.6794
2.36 1.9065 2.7998 2.7280
2.38 1.9889 2.8459 2.7756
2.40 2.0837 2.8896 2.8237
2.42 2.1868 2.9302 2.8737
2.44 2.2949 2.9679 2.9262
2.46 2.4046 3.0034 2.9814
2.48 2.5128 3.0381 3.0392
2.50 2.6156 3.0735 3.0992
2.52 2.7089 3.1110 3.1609
2.54 2.7883 3.1516 3.2237
2.56 2.8507 3.1958 3.2870
2.58 2.8951 3.2436 3.3502
2.60 2.9235 3.2952 3.4127
2.62 2.9411 3.3509 3.4744
2.64 2.9550 3.4113 3.5358
2.66 2.9726 3.4774 3.5975
2.68 3.0002 3.5499 3.6601
2.70 3.0414 3.6288 3.7239
2.72 3.0976 3.7136 3.7884
2.74 3.1674 3.8025 3.8527
2.76 3.2478 3.8930 3.9155
2.78 3.3351 3.9821 3.9755
2.80 3.4249 4.0675 4.0318
2.82 3.5128 4.1471 4.0839
2.84 3.5943 4.2204 4.1318
2.86 3.6657 4.2878 4.1760
2.88 3.7245 4.3504 4.2179
2.90 3.7705 4.4097 4.2595
2.92 3.8057 4.4673 4.3029
2.94 3.8348 4.5241 4.3500
2.96 3.8632 4.5809 4.4017
2.98 3.8960 4.6376 4.4579
3.00 3.9365 4.6943 4.5177
3.02 3.9851 4.7505 4.5800
3.04 4.0393 4.8060 4.6436
3.06 4.0951 4.8603 4.7080
3.08 4.1486 4.9128 4.7728
3.10 4.1970 4.9627 4.8372
3.12 4.2399 5.0088 4.9004
3.14 4.2793 5.0502 4.9613
3.16 4.3182 5.0867 5.0185
3.18 4.3599 5.1187 5.0715
3.20 4.4065 5.1476 5.1204
3.22 4.4587 5.1752 5.1660
3.24 4.5155 5.2030 5.2096
3.26 4.5755 5.2318 5.2522
3.28 4.6365 5.2613 5.2945
3.30 4.6969 5.2907 5.3366
3.32 4.7553 5.3188 5.3777
3.34 4.8107 5.3449 5.4171
3.36 4.8622 5.3687 5.4535
3.38 4.9091 5.3903 5.4862
3.40 4.9507 5.4104 5.5146
3.42 4.9874 5.4293 5.5385
3.44 5.0209 5.4474 5.5582
3.46 5.0543 5.4649 5.5746
3.48 5.0917 5.4816 5.5890
3.50 5.1378 5.4976 5.6030
3.52 5.1963 5.5132 5.6182
3.54 5.2700 5.5287 5.6363
3.56 5.3597 5.5451 5.6583
3.58 5.4646 5.5633 5.6847
3.60 5.5821 5.5848 5.7151
3.62 5.7084 5.6104 5.7485
3.64 5.8384 5.6410 5.7833
3.66 5.9664 5.6769 5.8172
3.68 6.0862 5.7175 5.8479
3.70 6.1921 5.7614 5.8737
3.72 6.2793 5.8067 5.8934
3.74 6.3441 5.8511 5.9067
3.76 6.3851 5.8923 5.9143
3.78 6.4029 5.9283 5.9169
3.80 6.4003 5.9579 5.9159
3.82 6.3815 5.9804 5.9121
3.84 6.3514 5.9959 5.9061
3.86 6.3147 6.0049 5.8983
3.88 6.2748 6.0077 5.8889
3.90 6.2339 6.0049 5.8783
3.92 6.1930 5.9972 5.8667
3.94 6.1521 5.9856 5.8545
3.96 6.1108 5.9710 5.8422
3.98 6.0691 5.9549 5.8305
4.00 6.0278 5.9387 5.8203
4.02 5.9885 5.9232 5.8128
4.04 5.9533 5.9090 5.8096
4.06 5.9246 5.8963 5.8120
4.08 5.9041 5.8849 5.8207
4.10 5.8928 5.8747 5.8355
4.12 5.8910 5.8656 5.8553
4.14 5.8975 5.8574 5.8778
4.16 5.9102 5.8500 5.9005
4.18 5.9256 5.8430 5.9207
4.20 5.9393 5.8360 5.9361
4.22 5.9471 5.8286 5.9450
4.24 5.9455 5.8205 5.9463
4.26 5.9334 5.8115 5.9399
```

Each is summed from zero, a row standing for 0.01 eV on either side, and the table gives the photon energy by which the area reaches each value. Areas are used since the mesh leaves spikes in the curve itself.

| Area under ε₂ from zero (eV) | Reached at rest by (eV) | At 300 K, pattern 1 (eV) | At 300 K, pattern 2 (eV) | Shift (meV) |
| --- | --- | --- | --- | --- |
| 0.01 | 1.324 | 1.139 | 1.117 | −196 ± 11 |
| 0.03 | 1.375 | 1.210 | 1.176 | −182 ± 17 |
| 0.1 | 1.458 | 1.323 | 1.280 | −156 ± 21 |
| 0.3 | 1.644 | 1.518 | 1.471 | −149 ± 23 |
| 1 | 2.119 | 1.976 | 1.941 | −161 ± 17 |
| 3 | 2.892 | 2.720 | 2.700 | −182 ± 10 |

The area in each window, in eV, shows how the motion changes the absorption there.

| Window (eV) | At rest | At 300 K |
| --- | --- | --- |
| 0.5 to 1.0 | 0.0000 | 0.0003 ± 0.0001 |
| 1.0 to 1.5 | 0.1454 | 0.3068 ± 0.0285 |
| 1.5 to 2.0 | 0.6424 | 0.7655 ± 0.0031 |
| 2.0 to 2.5 | 0.9819 | 1.2172 ± 0.0053 |
| 2.5 to 3.0 | 1.6459 | 1.9256 ± 0.0020 |
| 3.0 to 3.5 | 2.2786 | 2.5906 ± 0.0018 |
| 3.5 to 4.0 | 3.0028 | 2.9072 ± 0.0032 |

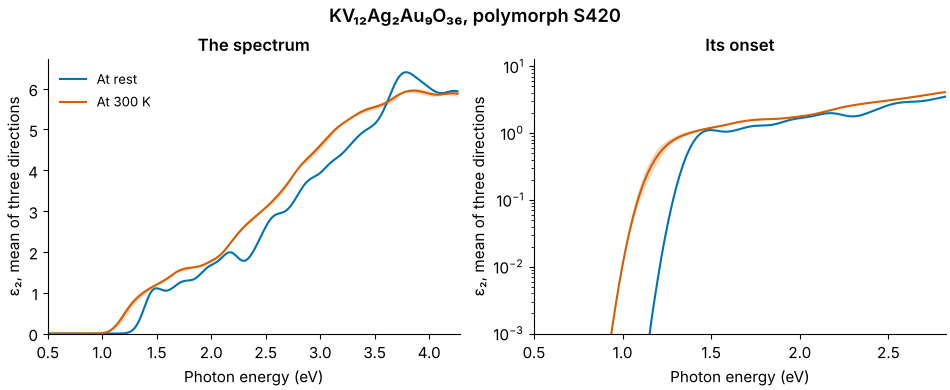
The imaginary part of the permittivity in a supercell of 120 atoms, at rest and displaced as at 300 K, on a linear and a logarithmic scale. The shading spans the two pairs of arrangements. Both curves have the same Gaussian smearing of 0.1 eV.

### Limits

The mesh's least gap at rest is 1.35 eV, against 1.38 eV at the wave vectors where the gap's shift is followed. A mesh this coarse can leave false peaks in either curve, and no finer one was tried.

The smallest areas can follow the smearing's tail and each arrangement's outermost levels, whose least gaps on the mesh are 1.13, 1.11, 1.14 and 1.14 eV. Those depend on the supercell's size, so these shifts aren't the gap's.

Electrons and holes don't interact, the gap is that of r²SCAN+rVV10, and spin–orbit coupling, thermal expansion and polar waves longer than the supercell are left out.

The bars are half the difference between two pairs of arrangements, and at least one in the last digit. They cover sampling alone, and two pairs can agree by chance.

The displacements are those of PET-MAD's harmonic phonons, and DFT's restoring work on them is 1.16 times the harmonic one.

### Wall time and hardware

VASP, r²SCAN+rVV10, self-consistent density and optical spectrum of a supercell of 120 atoms: a median of 165 min of wall time each (162 to 199 over 5 runs, to the nearest minute), on 60 virtual x86-64 CPUs of shared hosts, with one rank on each or on every other one
